# The vibrations of K8MnZn2Co2Cu2PtF24

The nominal charges in K8MnZn2Co2Cu2PtF24 are K +1, Mn +2, Zn +2, Co +2, Cu +2, Pt +2 and F -1. These are the harmonic vibrations of its low states, in a learned interatomic potential.

## S1, at 0.0 meV/atom

Harmonic phonons, in a supercell of 80 atoms: the mean frequency is 6.65 THz and the highest 17.87 THz.
This small supercell only interpolates most wave vectors, so imaginary modes in it are weak evidence of instability. They came out at q = (0, 0, 0.5), 0.37i THz (its cell is too large to follow).
The zero-point energy is 41.2 meV/atom. The vibrational free energy is -5.0 meV/atom at 300 K and -283.5 at 900 K, with entropies of 3.56 and 6.70 k per atom.

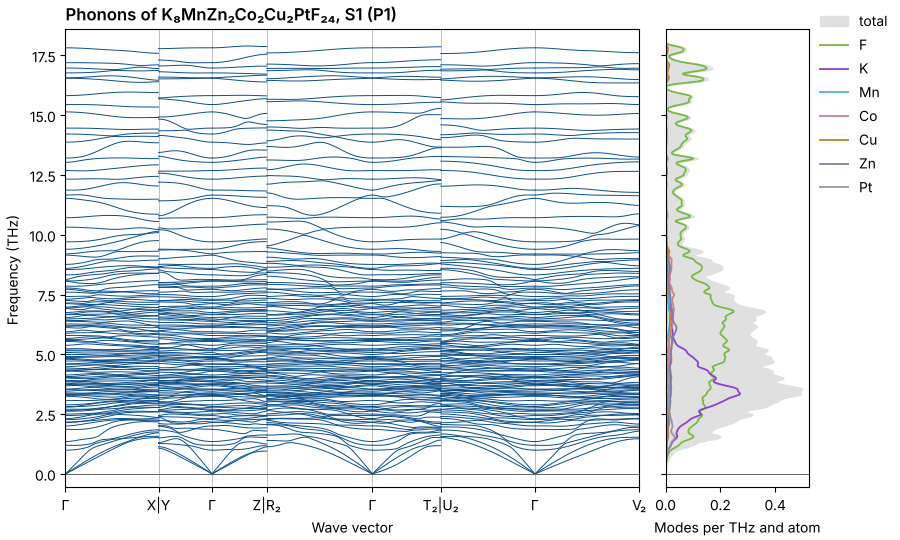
The phonon dispersion of S1, the lowest state, and its density of states by element, from finite displacements in a supercell of 640 atoms in the learned potential, with no splitting of longitudinal and transverse optical modes at Γ. No branch is imaginary. The search's smaller supercell had given 0.37i THz at q = (0, 0, 0.5), which this one doesn't bear out. The top tenth of the frequency range, which ends near 17.9 THz, is 88% F by kinetic energy, and the lowest 15% of the modes are 45% F and 33% K.

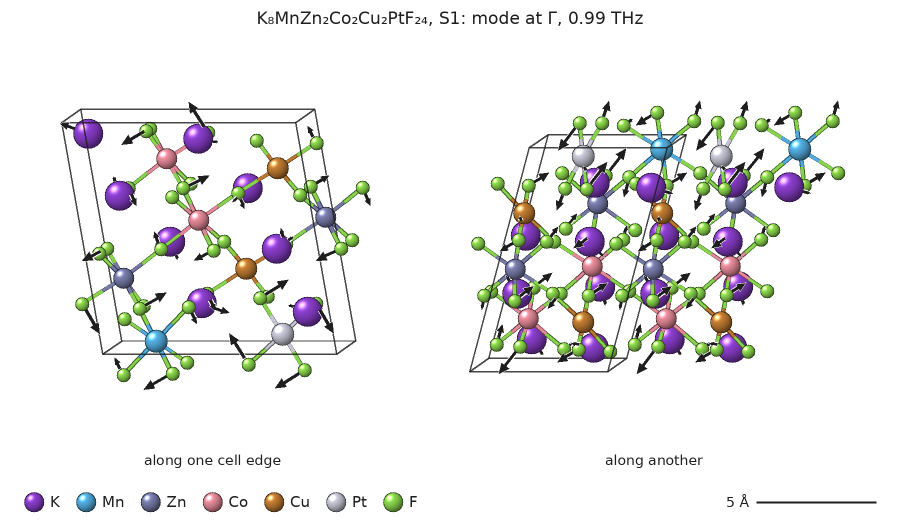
The lowest optical mode at Γ, in S1: 0.99 THz (33 cm⁻¹). By kinetic energy it is 82% F and 17% K. The arrows give the atoms' displacements, much enlarged and seen along two edges of the cell. Those under 15% of the largest are left out.

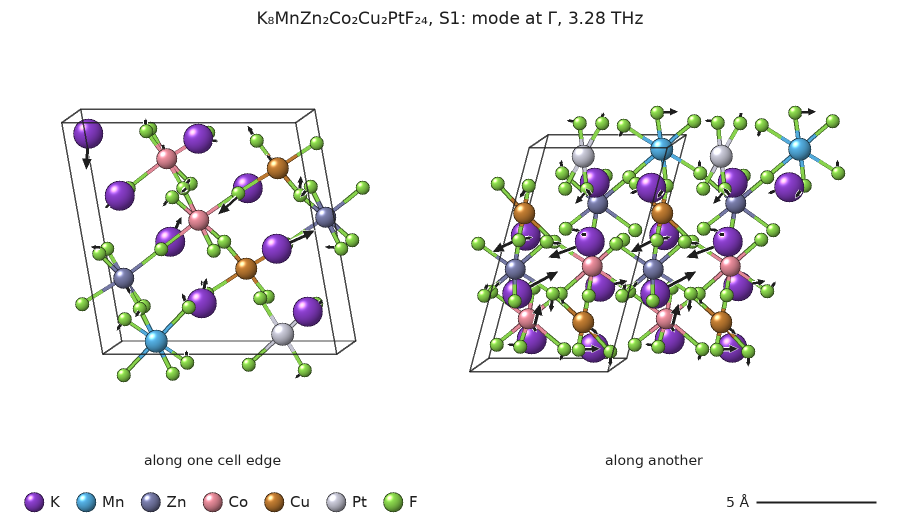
The mode at Γ in which K carries most of the motion, in S1: 3.28 THz (109 cm⁻¹). By kinetic energy it is 79% K and 13% F. The arrows give the atoms' displacements, much enlarged and seen along two edges of the cell. Those under 15% of the largest are left out.

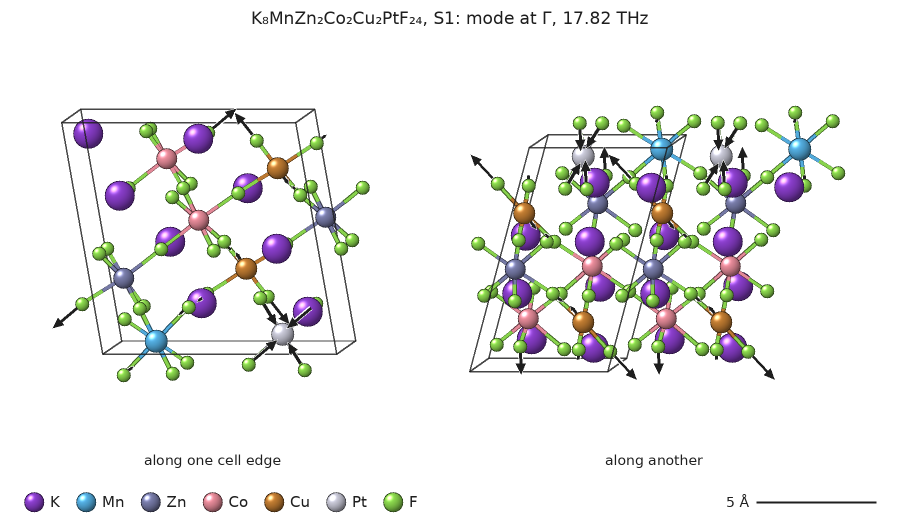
The highest mode at Γ, in S1: 17.82 THz (594 cm⁻¹). By kinetic energy it is 88% F and 11% Cu. The arrows give the atoms' displacements, much enlarged and seen along two edges of the cell. Those under 15% of the largest are left out.

## S20, at +1.6 meV/atom

Harmonic phonons, in a supercell of 80 atoms: the mean frequency is 6.68 THz and the highest 17.76 THz.
This small supercell only interpolates most wave vectors, so imaginary modes in it are weak evidence of instability. They came out at q = (0, 0.5, 0), 0.90i THz (its cell is too large to follow); q = (0, 0.5, 0.5), 0.85i THz (its cell is too large to follow).
On the mesh, 0.3% of the modes came out below 0.3i THz. Imaginary modes count as real in what follows.
The zero-point energy is 41.5 meV/atom. The vibrational free energy is -4.7 meV/atom at 300 K and -282.8 at 900 K, with entropies of 3.55 and 6.69 k per atom.

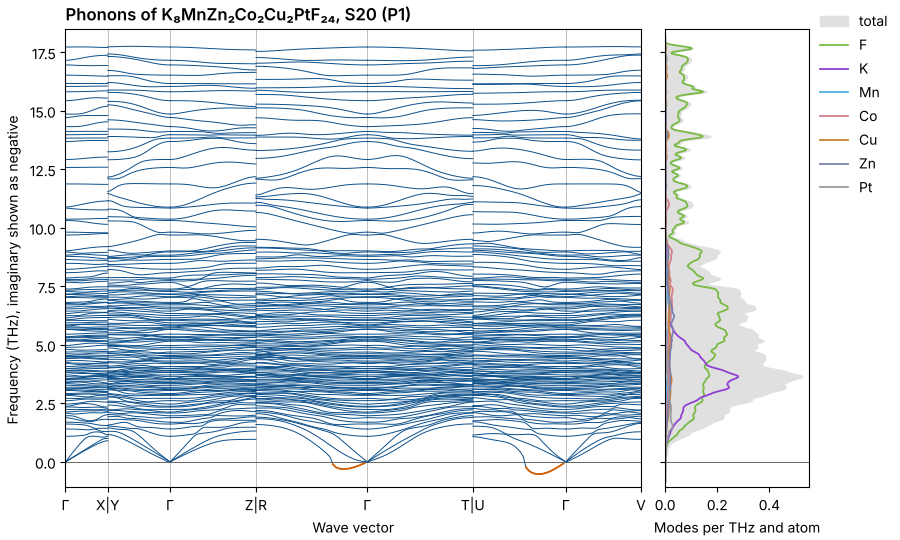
The phonon dispersion of S20, at +1.6 meV/atom, and its density of states by element, from finite displacements in a supercell of 640 atoms in the learned potential, with no splitting of longitudinal and transverse optical modes at Γ. A branch dips to 0.52i THz, but only where it is interpolated: at the wave vectors that the supercell holds, none is imaginary. The search's smaller supercell had given 0.90i THz at q = (0, 0.5, 0), which this one doesn't bear out. The top tenth of the frequency range, which ends near 17.8 THz, is 90% F by kinetic energy, and the lowest 15% of the modes are 46% F and 31% K.

## S147, at +3.0 meV/atom

Harmonic phonons, in a supercell of 80 atoms: the mean frequency is 6.72 THz and the highest 17.81 THz.
This small supercell only interpolates most wave vectors, so imaginary modes in it are weak evidence of instability. They came out at q = (0, 0.5, 0), 0.68i THz (its cell is too large to follow); q = (0, 0.5, 0.5), 0.68i THz (its cell is too large to follow).
The zero-point energy is 41.7 meV/atom. The vibrational free energy is -4.3 meV/atom at 300 K and -281.9 at 900 K, with entropies of 3.54 and 6.68 k per atom.

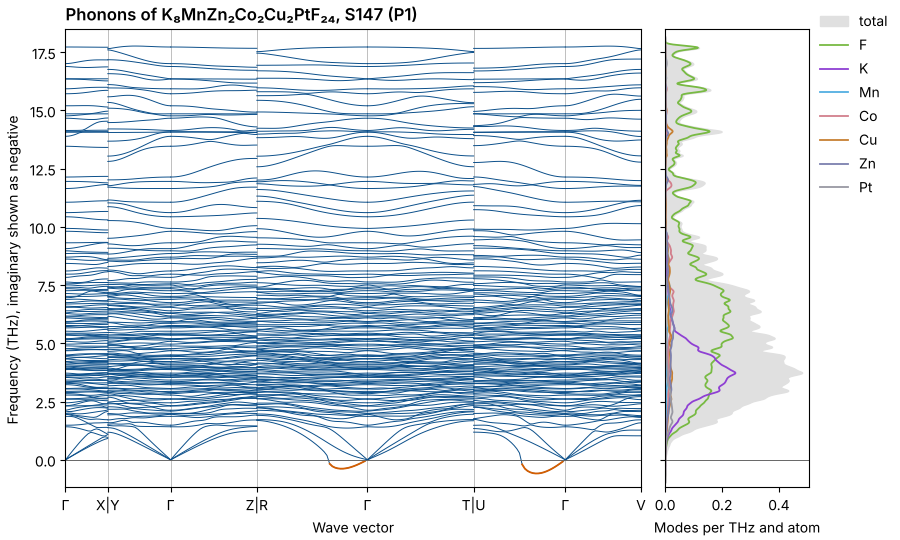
The phonon dispersion of S147, at +3.0 meV/atom, and its density of states by element, from finite displacements in a supercell of 640 atoms in the learned potential, with no splitting of longitudinal and transverse optical modes at Γ. A branch dips to 0.59i THz, but only where it is interpolated: at the wave vectors that the supercell holds, none is imaginary. The search's smaller supercell had given 0.68i THz at q = (0, 0.5, 0), which this one doesn't bear out. The top tenth of the frequency range, which ends near 17.8 THz, is 93% F by kinetic energy, and the lowest 15% of the modes are 44% F and 31% K.
